# Adsorption of small molecules: Mg3TeI10, polymorph S1

The nominal charges in Mg3TeI10 are Mg +2, Te +4 and I -1.

## Set-up

The slabs are cut from polymorph S1, as DFT relaxed it. Its indices are those of the surface energies.

The adsorption energy is E = E_both − E_slab − E_molecule, which is negative where the molecule binds. It bears on how the crystal takes to air, and on its use as a sensor or a catalyst.

The face is (001), on its best cut. It is the upper side of the (001) slab, whose other side differs and isn't searched. It is in a slab of 28 atoms whose surface cell is 7.22 by 11.05 Å at 70.9°, with one molecule in it. The sites are searched in PET-MAD, an open machine-learned potential trained on r²SCAN, with the D3 dispersion correction added. In each try the molecule is turned at random, lowered at a random place until it touches, and relaxed together with 15 of the slab's atoms. Those over 4 Å under the top are held. Water is also started split, as OH and H. A molecule counts as split if its own bonds have changed. After each try the molecule is taken away and the face relaxed again. If that lies over 0.05 eV under the clean face, the molecule has also set off a change of the face, and E_slab is the changed face's energy. A try doesn't count if it gains over 6 eV, if it only swaps an H with the slab, or if the molecule or a piece of it ends over 4.5 Å from the slab.

## The search

PET-MAD returned −76.1855 eV for the clean slab, and the following for the molecules alone.

| Molecule | Energy (eV) | Bonds (Å) |
| --- | --- | --- |
| H₂O | −15.3019 | O–H 0.96, O–H 0.96 |
| CO₂ | −24.7570 | C–O 1.16, C–O 1.16 |
| CO | −16.0395 | O–C 1.13 |
| NH₃ | −20.7768 | N–H 1.01, N–H 1.01, N–H 1.01 |

### H₂O

The contacts are the shortest distance from each of the molecule's elements to the slab, and name the molecule's atom first. The height is its mean above the face's outermost atom.

| Started | Ended | Energy (eV) | E_slab (eV) | Adsorption energy (eV) | Its bonds (Å) | Closest contacts (Å) | Height (Å) | Face's largest move (Å) | Counts |
| --- | --- | --- | --- | --- | --- | --- | --- | --- | --- |
| split | whole | −91.6031 | −76.1855 | −0.116 | O–H 0.96, O–H 0.96 | H–I 3.45, O–I 3.72 | 2.82 | 0.04 | yes |
| whole | whole | −91.5940 | −76.1855 | −0.107 | O–H 0.96, O–H 0.96 | H–I 3.13, O–I 3.83 | 2.82 | 0.12 | yes |
| whole | whole | −91.5917 | −76.1855 | −0.104 | O–H 0.96, O–H 0.96 | H–I 3.35, O–I 3.67 | 2.84 | 0.10 | yes |
| whole | whole | −91.5916 | −76.1855 | −0.104 | O–H 0.96, O–H 0.96 | H–I 2.95, O–I 3.81 | 2.91 | 0.11 | yes |
| whole | whole | −91.5916 | −76.1855 | −0.104 | O–H 0.96, O–H 0.96 | H–I 3.27, O–I 3.76 | 2.93 | 0.14 | yes |
| whole | whole | −91.5863 | −76.1855 | −0.099 | O–H 0.96, O–H 0.96 | H–I 2.88, O–I 3.84 | 2.97 | 0.11 | yes |
| whole | whole | −91.5840 | −76.1855 | −0.097 | O–H 0.96, O–H 0.96 | H–I 2.99, O–I 3.76 | 2.91 | 0.10 | yes |
| whole | whole | −91.5818 | −76.1855 | −0.094 | O–H 0.96, O–H 0.96 | H–I 3.38, O–I 3.58 | 2.87 | 0.09 | yes |
| split | whole | −91.5797 | −76.1855 | −0.092 | O–H 0.96, O–H 0.96 | H–I 3.32, O–I 3.72 | 2.99 | 0.11 | yes |
| split | whole | −91.5793 | −76.1855 | −0.092 | O–H 0.96, O–H 0.96 | H–I 2.93, O–I 3.71 | 3.15 | 0.07 | yes |
| whole | whole | −91.5749 | −76.1855 | −0.087 | O–H 0.96, O–H 0.96 | H–I 2.92, O–I 3.73 | 2.87 | 0.09 | yes |
| split | whole | −91.5744 | −76.1855 | −0.087 | O–H 0.96, O–H 0.96 | H–I 2.93, O–I 3.77 | 3.11 | 0.08 | yes |
| split | whole | −91.5742 | −76.1855 | −0.087 | O–H 0.96, O–H 0.96 | H–I 2.90, O–I 3.65 | 3.04 | 0.13 | yes |
| whole | whole | −91.5689 | −76.1855 | −0.081 | O–H 0.96, O–H 0.96 | H–I 2.90, O–I 3.85 | 3.16 | 0.11 | yes |
| split | whole | −91.5663 | −76.1855 | −0.079 | O–H 0.96, O–H 0.96 | H–I 3.14, O–I 3.68 | 2.95 | 0.19 | yes, though still falling |
| split | whole | −91.5661 | −76.1855 | −0.079 | O–H 0.96, O–H 0.96 | H–I 3.05, O–I 3.86 | 2.98 | 0.14 | yes |
| whole | whole | −91.5601 | −76.1855 | −0.073 | O–H 0.96, O–H 0.96 | H–I 2.93, O–I 3.80 | 3.07 | 0.13 | yes |
| whole | whole | −91.5518 | −76.1855 | −0.064 | O–H 0.96, O–H 0.96 | H–I 3.11, O–I 3.78 | 3.19 | 0.09 | yes |
| whole | whole | −91.5484 | −76.1855 | −0.061 | O–H 0.96, O–H 0.96 | H–I 3.31, O–I 3.82 | 3.15 | 0.14 | yes |
| whole | whole | −91.5385 | −76.1855 | −0.051 | O–H 0.96, O–H 0.96 | H–I 3.25, O–I 3.80 | 3.25 | 0.14 | yes |
| whole | whole | −91.5306 | −76.1855 | −0.043 | O–H 0.96, O–H 0.96 | H–I 3.40, O–I 3.91 | 3.50 | 0.15 | yes |
| split | split | −89.0837 | −76.1855 | 2.404 | O–H 0.95 | H–I 1.66, O–Mg 1.79 | 1.15 | 3.28 | yes |
| split | split | −88.3360 | −76.1855 | 3.151 | O–H 0.96 | H–I 1.80, O–I 2.16 | 0.77 | 0.48 | yes |
| split | split | −88.3327 | −76.1855 | 3.155 | O–H 0.96 | H–I 1.80, O–I 2.16 | 0.76 | 0.53 | yes |
| split | split | −88.3254 | −76.1855 | 3.162 | O–H 0.96 | H–I 1.80, O–I 2.16 | 0.74 | 0.64 | yes |
| split | split | −87.1733 | −76.1855 | 4.314 | O–H 1.00 | H–I 1.63, O–I 2.61 | 1.94 | 0.24 | yes, though still falling |
| split | split | −86.9221 | −76.1855 | 4.565 | O–H 0.98 | H–I 1.68, O–I 2.62 | 1.95 | 0.50 | yes, though still falling |
| split | split | −86.9219 | −76.1855 | 4.566 | O–H 0.96 | H–I 1.65, O–I 2.52 | 2.08 | 0.55 | yes, though still falling |

### CO₂

| Started | Ended | Energy (eV) | E_slab (eV) | Adsorption energy (eV) | Its bonds (Å) | Closest contacts (Å) | Height (Å) | Face's largest move (Å) | Counts |
| --- | --- | --- | --- | --- | --- | --- | --- | --- | --- |
| whole | whole | −101.2254 | −76.1855 | −0.283 | C–O 1.16, C–O 1.16 | O–I 3.98, C–I 3.99 | 3.38 | 0.05 | yes |
| whole | whole | −101.2210 | −76.1855 | −0.278 | C–O 1.16, C–O 1.16 | O–I 4.02, C–I 4.33 | 4.10 | 0.07 | yes |
| whole | whole | −101.2161 | −76.1855 | −0.274 | C–O 1.16, C–O 1.16 | C–I 3.92, O–I 4.01 | 3.44 | 0.03 | yes |
| whole | whole | −101.2161 | −76.1855 | −0.274 | C–O 1.16, C–O 1.16 | C–I 3.91, O–I 4.03 | 3.40 | 0.10 | yes |
| whole | whole | −101.2147 | −76.1855 | −0.272 | C–O 1.16, C–O 1.16 | O–I 4.22, C–I 4.28 | 3.94 | 0.04 | yes |
| whole | whole | −101.2115 | −76.1855 | −0.269 | C–O 1.16, C–O 1.16 | O–I 4.11, C–I 4.23 | 3.65 | 0.08 | yes |
| whole | whole | −101.2095 | −76.1855 | −0.267 | C–O 1.16, C–O 1.16 | C–I 3.89, O–I 3.94 | 3.47 | 0.03 | yes |
| whole | whole | −101.2092 | −76.1855 | −0.267 | C–O 1.16, C–O 1.16 | O–I 3.99, C–I 4.18 | 3.93 | 0.08 | yes |
| whole | whole | −101.2070 | −76.1855 | −0.264 | C–O 1.16, C–O 1.16 | O–I 3.93, C–I 4.06 | 4.00 | 0.08 | yes |
| whole | whole | −101.2032 | −76.1855 | −0.261 | C–O 1.16, C–O 1.16 | C–I 3.97, O–I 4.05 | 3.71 | 0.07 | yes |
| whole | whole | −101.2000 | −76.1855 | −0.257 | C–O 1.16, C–O 1.16 | C–I 3.77, O–I 3.89 | 3.56 | 0.06 | yes |
| whole | whole | −101.1962 | −76.1855 | −0.254 | C–O 1.16, C–O 1.16 | C–I 3.68, O–I 3.83 | 3.34 | 0.14 | yes |
| whole | whole | −101.1930 | −76.1855 | −0.251 | C–O 1.16, C–O 1.16 | C–I 3.75, O–I 3.78 | 3.55 | 0.07 | yes |
| whole | whole | −101.1917 | −76.1855 | −0.249 | C–O 1.16, C–O 1.16 | C–I 3.76, O–I 3.93 | 3.62 | 0.08 | yes |

### CO

| Started | Ended | Energy (eV) | E_slab (eV) | Adsorption energy (eV) | Its bonds (Å) | Closest contacts (Å) | Height (Å) | Face's largest move (Å) | Counts |
| --- | --- | --- | --- | --- | --- | --- | --- | --- | --- |
| whole | whole | −92.3267 | −76.1855 | −0.102 | O–C 1.13 | C–I 3.85, O–I 4.08 | 3.32 | 0.07 | yes |
| whole | whole | −92.3110 | −76.1855 | −0.086 | O–C 1.13 | C–I 3.91, O–I 3.92 | 3.38 | 0.10 | yes |
| whole | whole | −92.3085 | −76.1855 | −0.084 | O–C 1.13 | O–I 3.78, C–I 3.85 | 3.21 | 0.12 | yes |
| whole | whole | −92.3084 | −76.1855 | −0.083 | O–C 1.13 | C–I 3.82, O–I 3.89 | 3.25 | 0.12 | yes |
| whole | whole | −92.3066 | −76.1855 | −0.082 | O–C 1.13 | C–I 3.83, O–I 3.89 | 3.30 | 0.13 | yes |
| whole | whole | −92.3060 | −76.1855 | −0.081 | O–C 1.13 | O–I 3.82, C–I 3.86 | 3.53 | 0.10 | yes |
| whole | whole | −92.3054 | −76.1855 | −0.080 | O–C 1.13 | C–I 3.73, O–I 3.88 | 3.38 | 0.11 | yes |
| whole | whole | −92.3024 | −76.1855 | −0.077 | O–C 1.13 | O–I 3.78, C–I 3.82 | 3.57 | 0.08 | yes |
| whole | whole | −92.3015 | −76.1855 | −0.076 | O–C 1.13 | C–I 3.79, O–I 3.94 | 3.39 | 0.13 | yes |
| whole | whole | −92.3002 | −76.1855 | −0.075 | O–C 1.13 | C–I 3.72, O–I 3.87 | 3.47 | 0.12 | yes |
| whole | whole | −92.2968 | −76.1855 | −0.072 | O–C 1.12 | C–I 3.78, O–I 3.91 | 3.30 | 0.13 | yes |
| whole | whole | −92.2949 | −76.1855 | −0.070 | O–C 1.13 | C–I 3.79, O–I 3.92 | 3.65 | 0.12 | yes |
| whole | whole | −92.2939 | −76.1855 | −0.069 | O–C 1.13 | C–I 3.75, O–I 3.93 | 3.32 | 0.13 | yes |
| whole | whole | −92.2858 | −76.1855 | −0.061 | O–C 1.13 | C–I 3.88, O–I 4.24 | 3.97 | 0.08 | yes |

### NH₃

| Started | Ended | Energy (eV) | E_slab (eV) | Adsorption energy (eV) | Its bonds (Å) | Closest contacts (Å) | Height (Å) | Face's largest move (Å) | Counts |
| --- | --- | --- | --- | --- | --- | --- | --- | --- | --- |
| whole | whole | −97.0924 | −76.1855 | −0.130 | N–H 1.01, N–H 1.01, N–H 1.01 | H–I 3.49, N–I 3.64 | 3.10 | 0.06 | yes |
| whole | whole | −97.0889 | −76.1855 | −0.127 | N–H 1.01, N–H 1.01, N–H 1.01 | H–I 3.35, N–I 3.84 | 3.24 | 0.07 | yes |
| whole | whole | −97.0849 | −76.1855 | −0.123 | N–H 1.01, N–H 1.01, N–H 1.01 | H–I 3.18, N–I 3.83 | 3.14 | 0.14 | yes |
| whole | whole | −97.0811 | −76.1855 | −0.119 | N–H 1.01, N–H 1.01, N–H 1.01 | H–I 3.42, N–I 3.79 | 3.39 | 0.08 | yes |
| whole | whole | −97.0787 | −76.1855 | −0.116 | N–H 1.01, N–H 1.01, N–H 1.01 | H–I 3.20, N–I 3.80 | 3.20 | 0.11 | yes |
| whole | whole | −97.0735 | −76.1855 | −0.111 | N–H 1.01, N–H 1.01, N–H 1.01 | H–I 3.24, N–I 3.85 | 3.42 | 0.08 | yes |
| whole | whole | −97.0725 | −76.1855 | −0.110 | N–H 1.01, N–H 1.01, N–H 1.01 | H–I 3.33, N–I 3.76 | 3.32 | 0.08 | yes |
| whole | whole | −97.0696 | −76.1855 | −0.107 | N–H 1.01, N–H 1.01, N–H 1.01 | H–I 3.59, N–I 4.13 | 3.40 | 0.02 | yes |
| whole | whole | −97.0630 | −76.1855 | −0.101 | N–H 1.01, N–H 1.01, N–H 1.01 | H–I 3.24, N–I 3.80 | 3.36 | 0.05 | yes |
| whole | whole | −97.0605 | −76.1855 | −0.098 | N–H 1.01, N–H 1.01, N–H 1.01 | H–I 3.46, N–I 3.93 | 3.33 | 0.11 | yes |
| whole | whole | −97.0553 | −76.1855 | −0.093 | N–H 1.01, N–H 1.01, N–H 1.01 | H–I 3.14, N–I 4.13 | 3.64 | 0.11 | yes |
| whole | whole | −97.0503 | −76.1855 | −0.088 | N–H 1.01, N–H 1.01, N–H 1.01 | H–I 3.33, N–I 4.10 | 3.66 | 0.14 | yes |
| whole | whole | −97.0363 | −76.1855 | −0.074 | N–H 1.01, N–H 1.01, N–H 1.01 | H–I 3.16, N–I 3.90 | 3.64 | 0.14 | yes |
| whole | whole | −97.0161 | −76.1855 | −0.054 | N–H 1.01, N–H 1.01, N–H 1.01 | H–I 3.13, N–I 3.95 | 3.66 | 0.14 | yes |

For the most strongly bound try, CO₂, E = −101.2254 − (−76.1855) − (−24.7570) = −0.283 eV. The whole search took 113 s on a machine with 60 CPU cores.

## The check in DFT

These lowest tries are run as they are in r²SCAN+rVV10, with a dipole correction, a 600 eV cutoff and a 2×2×1 mesh. Forces remain, since DFT relaxes nothing here and the held atoms never moved. For the clean slab VASP printed:

```
       N       E                     dE             d eps       ncg     rms          rms(c)
DAV:   1    -0.583738577994E+03   -0.58374E+03   -0.54634E+00   975   0.688E+00    0.566E+00
DAV:   2    -0.583720774325E+03    0.17804E-01   -0.22125E-01  1110   0.117E+00    0.506E+00
DAV:   3    -0.583716489957E+03    0.42844E-02   -0.23339E-02  1260   0.330E-01    0.330E+00
DAV:   4    -0.583710911066E+03    0.55789E-02   -0.13795E-02  1125   0.304E-01    0.149E-01
DAV:   5    -0.583711109509E+03   -0.19844E-03   -0.11658E-03  1170   0.842E-02    0.134E-01
DAV:   6    -0.583711229066E+03   -0.11956E-03   -0.12411E-04  1110   0.286E-02    0.106E-01
DAV:   7    -0.583711469742E+03   -0.24068E-03   -0.40603E-05   810   0.317E-02    0.240E-02
DAV:   8    -0.583711635398E+03   -0.16566E-03   -0.49946E-05   900   0.255E-02    0.151E-02
DAV:   9    -0.583711639742E+03   -0.43435E-05   -0.15527E-05   780   0.977E-03
   1 F= -.58371164E+03 E0= -.58371164E+03  d E =-.105149E-18

  FREE ENERGIE OF THE ION-ELECTRON SYSTEM (eV)
  ---------------------------------------------------
  free  energy   TOTEN  =      -583.71163974 eV

  energy  without entropy=     -583.71163974  energy(sigma->0) =     -583.71163974

 dipolmoment           0.000000      0.000000     -0.014878 electrons x Angstroem
```

With CO₂:

```
       N       E                     dE             d eps       ncg     rms          rms(c)
DAV:   1    -0.609062550716E+03   -0.60906E+03   -0.60585E+00  1035   0.908E+00    0.559E+00
DAV:   2    -0.609044367912E+03    0.18183E-01   -0.27737E-01  1335   0.208E+00    0.504E+00
DAV:   3    -0.609040365334E+03    0.40026E-02   -0.24178E-02  1335   0.444E-01    0.335E+00
DAV:   4    -0.609035350687E+03    0.50146E-02   -0.16389E-02  1275   0.369E-01    0.177E-01
DAV:   5    -0.609035477103E+03   -0.12642E-03   -0.13039E-03  1455   0.134E-01    0.153E-01
DAV:   6    -0.609035548531E+03   -0.71428E-04   -0.87210E-05   945   0.282E-02    0.121E-01
DAV:   7    -0.609035759620E+03   -0.21109E-03   -0.65007E-05   960   0.405E-02    0.208E-02
DAV:   8    -0.609035861888E+03   -0.10227E-03   -0.57333E-05   870   0.244E-02    0.147E-02
DAV:   9    -0.609035868672E+03   -0.67842E-05   -0.13603E-05   825   0.210E-02
   1 F= -.60903587E+03 E0= -.60903587E+03  d E =-.206562E-17

  FREE ENERGIE OF THE ION-ELECTRON SYSTEM (eV)
  ---------------------------------------------------
  free  energy   TOTEN  =      -609.03586867 eV

  energy  without entropy=     -609.03586867  energy(sigma->0) =     -609.03586867

 dipolmoment           0.000000      0.000000     -0.014959 electrons x Angstroem

 POSITION                                       TOTAL-FORCE (eV/Angst)
 -----------------------------------------------------------------------------------
      7.76686      9.33800     21.08891        -0.052566     -0.017443     -0.064140
      8.48475     10.24286     20.98715         0.142849      0.167280     -0.018520
      7.04546      8.43538     21.18945        -0.090459     -0.144063     -0.004652
      8.39870      6.22679      9.17838         0.005934     -0.001114     -0.002997
      3.58777      2.04962     16.02297        -0.028512     -0.001951     -0.003895
     10.78723     10.39506     16.03263         0.012755      0.002165     -0.006527
      7.18736      4.13516     16.04991        -0.027961      0.004683     -0.033107
      7.17200      8.29543     16.04731         0.008848     -0.005072     -0.018488
      3.58253      6.21515     16.04326        -0.016675     -0.006386     -0.006654
      4.78784      3.85863      9.16772        -0.012600     -0.016963      0.063868
      4.78783      8.59382      9.16901         0.004494      0.017934      0.038299
      3.45591      6.22471      7.41427        -0.017089      0.022703     -0.034311
      3.63913      2.02465      7.44588         0.028944     -0.006396     -0.019775
      3.63735     10.42437      7.44730         0.009472      0.001027     -0.027053
      7.19563      8.29816      7.47006         0.043710      0.004599     -0.039934
      7.19838      4.14568      7.47463         0.008769     -0.000289      0.009081
      9.59309      8.30510     10.87847        -0.016136      0.025940     -0.016158
      2.37137      4.15778     10.88289         0.022671     -0.022228     -0.019925
      5.93446      2.02881     10.90489        -0.031389      0.028234     -0.038181
      5.93116     10.42859     10.90584        -0.036142     -0.031658     -0.066631
      6.10832      6.22851     10.93089        -0.024217     -0.002592      0.023927
      1.15987      2.04038     14.37412         0.017784     -0.013864     -0.018459
      8.37594     10.38497     14.37269         0.015163      0.008453     -0.043413
      4.78514      4.13734     14.38762        -0.006995      0.000984      0.012219
      8.39823      6.22261     14.38503        -0.035184     -0.023026      0.032071
      4.77154      8.30050     14.40017        -0.001506     -0.008527     -0.039930
      5.98655     10.40273     17.68280        -0.006330      0.019342      0.091166
      5.97529      2.03504     17.68380         0.016185     -0.015741      0.080762
      2.36148      4.12621     17.68326         0.035967      0.003555      0.070959
      9.58587      8.31114     17.69187         0.002029      0.009493      0.077751
      5.97302      6.21948     17.70936         0.028188      0.000922      0.022645
 -----------------------------------------------------------------------------------
    total drift:                                0.009316      0.005548      0.181413
```

For CO₂ alone:

```
  FREE ENERGIE OF THE ION-ELECTRON SYSTEM (eV)
  ---------------------------------------------------
  free  energy   TOTEN  =       -25.19075556 eV

  energy  without entropy=      -25.19075556  energy(sigma->0) =      -25.19075556
```

So E = −609.0359 − (−583.7116) − (−25.1908) = −0.133 eV, against PET-MAD's −0.283. The largest force on the molecule's atoms is 0.22 eV/Å.

With NH₃:

```
       N       E                     dE             d eps       ncg     rms          rms(c)
DAV:   1    -0.604049299478E+03   -0.60405E+03   -0.57387E+00   975   0.770E+00    0.547E+00
DAV:   2    -0.604027315308E+03    0.21984E-01   -0.25710E-01  1140   0.155E+00    0.503E+00
DAV:   3    -0.604023505560E+03    0.38097E-02   -0.30121E-02  1260   0.424E-01    0.354E+00
DAV:   4    -0.604016352127E+03    0.71534E-02   -0.18969E-02  1095   0.385E-01    0.156E-01
DAV:   5    -0.604016618129E+03   -0.26600E-03   -0.22550E-03  1155   0.121E-01    0.153E-01
DAV:   6    -0.604016698232E+03   -0.80102E-04   -0.19213E-04  1260   0.413E-02    0.139E-01
DAV:   7    -0.604016866333E+03   -0.16810E-03   -0.35972E-05   990   0.271E-02    0.682E-02
DAV:   8    -0.604017174664E+03   -0.30833E-03   -0.11402E-04  1155   0.415E-02    0.294E-02
DAV:   9    -0.604017260980E+03   -0.86316E-04   -0.46521E-05   810   0.170E-02    0.237E-02
DAV:  10    -0.604017260704E+03    0.27618E-06   -0.54488E-06   735   0.111E-02
   1 F= -.60401726E+03 E0= -.60401726E+03  d E =-.650174E-20

  FREE ENERGIE OF THE ION-ELECTRON SYSTEM (eV)
  ---------------------------------------------------
  free  energy   TOTEN  =      -604.01726070 eV

  energy  without entropy=     -604.01726070  energy(sigma->0) =     -604.01726070

 dipolmoment           0.000000      0.000000     -0.260191 electrons x Angstroem

 POSITION                                       TOTAL-FORCE (eV/Angst)
 -----------------------------------------------------------------------------------
      7.57537      1.26295     20.67626        -0.075052     -0.092288      0.034947
      1.53288      2.13831     21.37426         0.088726     -0.009693      0.146727
      7.48119      2.88494     20.70106        -0.111998      0.108824      0.021020
      0.89494      2.11005     20.59250         0.109689      0.011275     -0.181000
      8.39870      6.22679      9.17838         0.005067      0.005339      0.004450
      3.51615      2.06895     16.03703         0.028229     -0.008937      0.059909
     10.75859     10.41264     16.04137        -0.001718     -0.017434      0.048841
      7.14642      4.15556     16.05678        -0.012997      0.001711      0.045926
      7.13589      8.33186     16.05553        -0.027789      0.005848      0.034295
      3.52939      6.22621     16.06621        -0.003133      0.007010      0.024630
      4.78784      3.85863      9.16772        -0.010750     -0.010152      0.071278
      4.78783      8.59382      9.16901         0.001818      0.023129      0.046959
      3.45591      6.22471      7.41427        -0.017103      0.028845     -0.027659
      3.63913      2.02465      7.44588         0.028394     -0.000474     -0.013884
      3.63735     10.42437      7.44730         0.008783      0.006892     -0.021306
      7.19563      8.29816      7.47006         0.042610      0.010724     -0.033482
      7.19838      4.14568      7.47463         0.006798      0.005744      0.015893
      9.59309      8.30510     10.87847        -0.021314      0.031737     -0.005644
      2.37137      4.15778     10.88289         0.017260     -0.014735     -0.008221
      5.93446      2.02881     10.90489        -0.035941      0.039020     -0.026601
      5.93116     10.42859     10.90584        -0.034989     -0.025765     -0.054838
      6.10832      6.22851     10.93089        -0.027845      0.003012      0.034368
      1.10530      2.06228     14.38803         0.049514     -0.049091     -0.062697
      8.34151     10.41024     14.38748         0.006037     -0.022639     -0.051515
      4.74022      4.15581     14.41126        -0.004462      0.014437     -0.046088
      8.35200      6.23783     14.40952         0.006031      0.001756     -0.042332
      4.73298      8.31409     14.41102        -0.019256     -0.023582     -0.038608
      5.93631     10.41507     17.70702        -0.004251     -0.042703     -0.025088
      5.92609      2.05138     17.69444        -0.026905      0.000694      0.012810
      2.32859      4.14819     17.71077        -0.008278      0.016190      0.000601
      9.53943      8.33446     17.71586         0.012543     -0.015068      0.016237
      5.93616      6.23120     17.73140         0.032281      0.010372      0.020073
 -----------------------------------------------------------------------------------
    total drift:                                0.023156     -0.181900     -0.011541
```

For NH₃ alone:

```
  FREE ENERGIE OF THE ION-ELECTRON SYSTEM (eV)
  ---------------------------------------------------
  free  energy   TOTEN  =       -20.19720939 eV

  energy  without entropy=      -20.19720939  energy(sigma->0) =      -20.19720939
```

So E = −604.0173 − (−583.7116) − (−20.1972) = −0.108 eV, against PET-MAD's −0.130. The largest force on the molecule's atoms is 0.21 eV/Å.

With H₂O:

```
       N       E                     dE             d eps       ncg     rms          rms(c)
DAV:   1    -0.598929251588E+03   -0.59893E+03   -0.56788E+00  1005   0.793E+00    0.563E+00
DAV:   2    -0.598901634135E+03    0.27617E-01   -0.26974E-01  1155   0.162E+00    0.540E+00
DAV:   3    -0.598899001483E+03    0.26327E-02   -0.32002E-02  1275   0.432E-01    0.395E+00
DAV:   4    -0.598891896562E+03    0.71049E-02   -0.20691E-02  1230   0.439E-01    0.205E-01
DAV:   5    -0.598892196483E+03   -0.29992E-03   -0.29992E-03  1200   0.144E-01    0.184E-01
DAV:   6    -0.598892241487E+03   -0.45003E-04   -0.28689E-04  1335   0.660E-02    0.158E-01
DAV:   7    -0.598892344670E+03   -0.10318E-03   -0.37931E-05  1005   0.283E-02    0.858E-02
DAV:   8    -0.598892586339E+03   -0.24167E-03   -0.12031E-04  1275   0.423E-02    0.373E-02
DAV:   9    -0.598892625324E+03   -0.38985E-04   -0.34318E-05   810   0.167E-02    0.289E-02
DAV:  10    -0.598892638460E+03   -0.13137E-04   -0.43746E-06   750   0.102E-02
   1 F= -.59889264E+03 E0= -.59889264E+03  d E =-.493630E-17

  FREE ENERGIE OF THE ION-ELECTRON SYSTEM (eV)
  ---------------------------------------------------
  free  energy   TOTEN  =      -598.89263846 eV

  energy  without entropy=     -598.89263846  energy(sigma->0) =     -598.89263846

 dipolmoment           0.000000      0.000000      0.114846 electrons x Angstroem

 POSITION                                       TOTAL-FORCE (eV/Angst)
 -----------------------------------------------------------------------------------
      7.83462      5.32714     20.49725        -0.053553     -0.041136     -0.000722
      7.94830      6.83601     20.46878        -0.047051      0.057082     -0.004605
      8.45158      6.04283     20.66466         0.103319      0.000392      0.002512
      8.39870      6.22679      9.17838         0.006215      0.001482      0.002379
      3.54490      2.01482     16.03939        -0.005218      0.001231      0.040823
     10.77026     10.35556     16.05029         0.003782     -0.017613      0.033683
      7.16098      4.08720     16.05411        -0.002353      0.003581      0.032099
      7.16269      8.27624     16.05609        -0.013078     -0.005548      0.031377
      3.53614      6.18159     16.07702         0.014600     -0.000634      0.026978
      4.78784      3.85863      9.16772        -0.012247     -0.014661      0.069690
      4.78783      8.59382      9.16901         0.006526      0.019810      0.044601
      3.45591      6.22471      7.41427        -0.016111      0.024383     -0.030347
      3.63913      2.02465      7.44588         0.029413     -0.004238     -0.016056
      3.63735     10.42437      7.44730         0.009990      0.003103     -0.022938
      7.19563      8.29816      7.47006         0.043193      0.006895     -0.035925
      7.19838      4.14568      7.47463         0.008192      0.001505      0.013299
      9.59309      8.30510     10.87847        -0.019693      0.025407     -0.005714
      2.37137      4.15778     10.88289         0.020871     -0.020898     -0.009266
      5.93446      2.02881     10.90489        -0.031194      0.030377     -0.027764
      5.93116     10.42859     10.90584        -0.037560     -0.035315     -0.057140
      6.10832      6.22851     10.93089        -0.024708     -0.003053      0.034954
      1.13101      2.00015     14.38391         0.002670     -0.020901     -0.024146
      8.36112     10.35651     14.38804         0.007412      0.005650     -0.039057
      4.75091      4.10994     14.41431         0.002929     -0.013639     -0.043452
      8.36347      6.18060     14.41872         0.001395      0.003025     -0.062923
      4.74948      8.26126     14.41996        -0.013402     -0.027350     -0.076785
      5.95721     10.36119     17.70983         0.002587      0.009831      0.022726
      5.95246      1.99858     17.70787         0.022020      0.017533      0.014509
      2.34039      4.07711     17.71052         0.037339      0.024889      0.038104
      9.56347      8.27824     17.72155         0.001958      0.006819     -0.017319
      5.96010      6.18125     17.72388        -0.048243     -0.038009      0.066427
 -----------------------------------------------------------------------------------
    total drift:                               -0.006624     -0.062112      0.057830
```

For H₂O alone:

```
  FREE ENERGIE OF THE ION-ELECTRON SYSTEM (eV)
  ---------------------------------------------------
  free  energy   TOTEN  =       -15.06444121 eV

  energy  without entropy=      -15.06444121  energy(sigma->0) =      -15.06444121
```

So E = −598.8926 − (−583.7116) − (−15.0644) = −0.117 eV, against PET-MAD's −0.116. The largest force on the molecule's atoms is 0.10 eV/Å.

## Result

| Molecule | PET-MAD (eV) | DFT at that geometry, where checked (eV) | Closest contacts (Å) |
| --- | --- | --- | --- |
| CO₂ | −0.28 | −0.13 | O–I 3.98, C–I 3.99 |
| NH₃ | −0.13 | −0.11 | H–I 3.49, N–I 3.64 |
| H₂O | −0.12 | −0.12 | H–I 3.45, O–I 3.72 |
| CO | −0.10 |  | C–I 3.85, O–I 4.08 |
| H₂O, split | 2.40 |  | H–I 1.66, O–Mg 1.79 |

DFT differs from PET-MAD by +0.15, +0.02 and 0.00 eV. The largest in size, 0.15 eV, is taken as PET-MAD's error bar for the molecules that were checked.

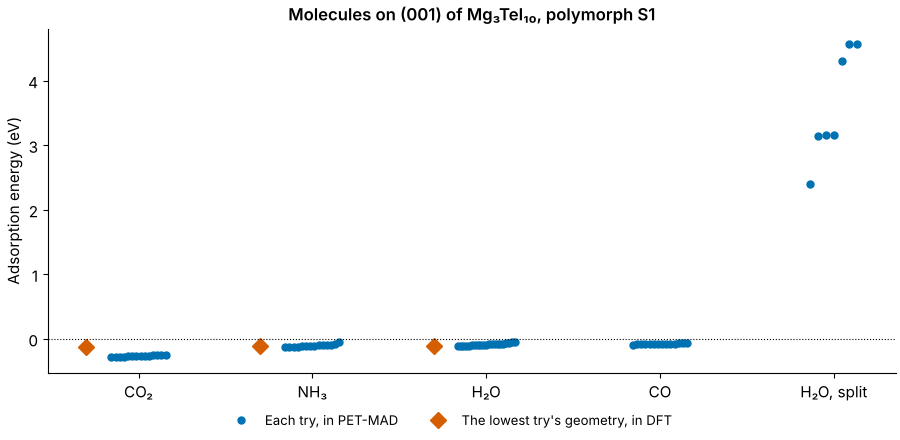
The adsorption energy at the end of each try that counts. Below zero the molecule is bound.

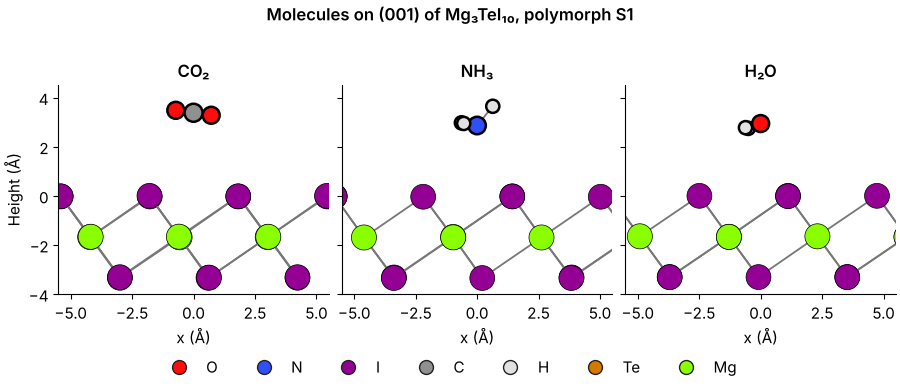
The geometries of the most strongly bound molecules in PET-MAD, seen along y, with a slice of the slab 7.2 Å deep. The molecule's atoms have heavy outlines and are drawn in front, and heights are from the face's outermost atom, which can lie outside the slice.

## Limits

These are static energies at 0 K for one molecule in each cell, with no zero-point energy or entropy. No barrier to splitting was calculated, and a search from random starts can miss the lowest site. Molecules with a spin, such as O₂, were left out, as PET-MAD has none. CO₂ was only started straight, and its lowest try stayed nearly so. Bent and bonded to the face, it might bind far more strongly. Under H₂O, split, an atom of the face moves 3.3 Å.
